# Isotope shifts of the vibrations: PoGeO3, polymorph S7

The nominal charges in PoGeO3 are Po +2, Ge +4 and O -2.

The modes are from r²SCAN+rVV10, in our DFT code.

Changing an isotope changes the masses and leaves the force constants alone, so the shifts show which atoms each line belongs to. The dynamical matrix was built again from the force constants that were calculated for the vibrations at Γ, with each of the elements below in turn given another mass, and modes were paired by the overlap of their eigenvectors. A star marks a pair whose squared overlap is under 0.7, where the new mass mixes neighbouring modes and the shift means little. The masses are physical constants.

| Element | Usual mass (amu) | Substituted mass (amu) |
| --- | --- | --- |
| O | 15.999 | 17.999 |
| Ge | 72.630 | 75.921 |

| cm⁻¹ | Symmetry | O's share (%), and shift with ¹⁸O (cm⁻¹) | Ge's share (%), and shift with ⁷⁶Ge (cm⁻¹) |
| --- | --- | --- | --- |
| 33.6 | Bu | 11, -0.22 | 18, -0.13 |
| 44.7 | Bg | 3, -0.09 | 3, -0.03 |
| 63.5 | Ag | 1, -0.03 | 0, 0.00 |
| 65.7 | Bg | 7, -0.31 | 13, -0.20 |
| 94.5 | Bu | 6, -0.34 | 12, -0.26 |
| 95.3 | Bg | 1, -0.04 | 1, -0.03 |
| 102.1 | Bu | 15, -0.94 | 27, -0.62 |
| 105.2 | Au | 22, -1.45 | 32, -0.76 |
| 122.2 | Ag | 0, -0.01 | 0, 0.00 |
| 123.7 | Bg | 7, -0.57 | 21, -0.60 |
| 131.1 | Au | 8, -0.64 | 3, -0.10 |
| 141.2 | Bu | 25, -2.13 | 44, -1.39 |
| 179.7 | Bg | 27, -3.31 | 71, -2.86 |
| 195.3 | Bu | 27, -3.36 | 48, -2.11 |
| 198.6 | Bg | 21, -2.40 | 69, -2.99 |
| 209.2 | Bu | 94, -11.14 | 5, -0.23 |
| 216.3 | Ag | 45, -6.14 | 55, -2.70 |
| 223.8 | Bg | 28, -4.12 | 32, -1.60 |
| 235.9 | Bg | 84, -11.09 | 15, -0.72 |
| 251.3 | Au | 90, -13.13 | 10, -0.60 |
| 257.6 | Ag | 23, -3.81 | 77, -4.38 |
| 276.8 | Bu | 65, -10.66 | 35, -2.22 |
| 281.9 | Bg | 75, -11.85 | 24, -1.47 |
| 286.2 | Ag | 76, -12.05 | 24, -1.48 |
| 286.8 | Bu | 54, -8.98 | 46, -2.86 |
| 301.2 | Au | 21, -3.83 | 77, -5.11 |
| 342.5 | Bg | 81, -16.15 | 19, -1.49 |
| 358.9 | Bu | 60, -12.19 | 37, -2.84 |
| 373.6 | Ag | 91, -19.16 | 9, -0.71 |
| 374.1 | Au | 71, -15.21 | 28, -2.32 |
| 389.7 | Bg | 56, -13.50 | 42, -3.75 |
| 397.7 | Au | 96, -21.59 | 4, -0.33 |
| 417.4 | Ag | 88, -20.86 | 12, -1.10 |
| 422.1 | Bu | 78, -18.18 | 22, -2.01 |
| 423.0 | Bu | 92, -22.22 | 8, -0.66 |
| 442.5 | Bg | 63, -17.88 | 37, -3.73 |
| 454.8 | Ag | 100, -25.98 | 0, -0.01 |
| 455.4 | Bg | 76, -16.25 | 24, -2.05 |
| 494.5 | Au | 98, -27.76 | 2, -0.19 |
| 514.5 | Au | 97, -28.57 | 3, -0.30 |
| 530.4 | Bu | 73, -22.44 | 27, -3.21 |
| 531.3 | Bg | 86, -25.93 | 14, -1.57 |
| 531.5 | Ag | 91, -27.72 | 8, -0.97 |
| 550.6 | Au | 87, -27.26 | 12, -1.46 |
| 564.5 | Bu | 87, -27.82 | 12, -1.47 |
| 582.4 | Bg | 92, -30.45 | 8, -0.95 |
| 588.2 | Bu | 91, -30.32 | 9, -1.09 |
| 596.9 | Ag | 96, -32.68 | 4, -0.50 |
| 606.7 | Ag | 98, -33.81 | 2, -0.30 |
| 611.2 | Bg | 96, -33.54 | 4, -0.49 |
| 631.1 | Au | 99, -35.61 | 1, -0.16 |
| 642.9 | Bu | 94, -34.51 | 5, -0.74 |
| 664.7 | Bg | 97, -36.69 | 3, -0.44 |
| 678.9 | Au | 99, -38.51 | 1, -0.11 |
| 684.1 | Ag | 97, -37.90 | 3, -0.43 |
| 726.6 | Au | 96, -39.84 | 4, -0.58 |
| 757.0 | Ag | 95, -41.14 | 5, -0.76 |

For a small change of mass, or a mode that the element dominates, and unless the mode mixes with a near one of its own symmetry, a shift is close to ω[√(1 − s(1 − m/m′)) − 1], where m and m′ are the two masses and s is the element's share of the kinetic energy. That is exact for a diatomic molecule, and for any mode to first order in the change of mass. For the mode at 757 cm⁻¹ (Ag) with ¹⁸O that is 757.0 × [√(1 − 0.953 × 0.1111) − 1] = -41.21 cm⁻¹, against -41.14 from the whole matrix. The shifts are harmonic, and leave out the change of volume and the disorder of a mixture of isotopes.

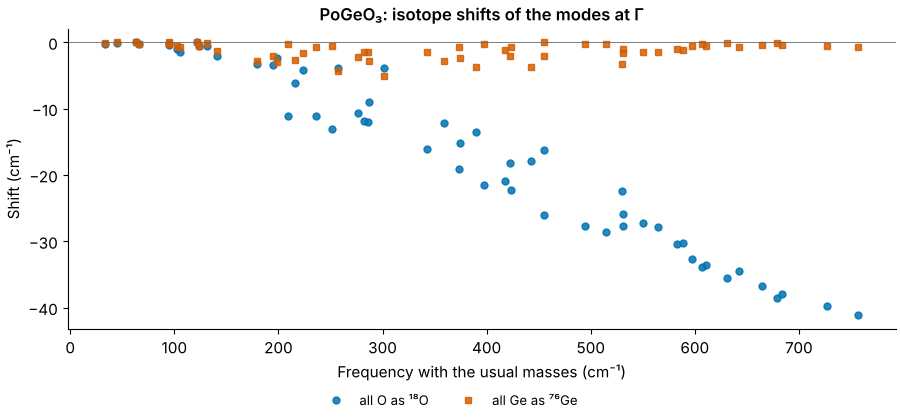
How far each real mode at Γ of polymorph S7 of PoGeO3 moves when all atoms of one element are given another isotope's mass.
